# Growing a film: the amorphous limit and substrates: Ca2GaBr3O10, polymorph S15

The nominal charges in Ca2GaBr3O10 are Ca +2, Ga +1, Br +5 and O -2.

Five copies of S1, of 96 atoms each, were melted in the learned potential at 3200 K, which is superheated and no melting point, and held there for 8 ps. Each liquid was relaxed as it stood, and also cooled from 2400 to 640 K at 55 K/ps and then relaxed.

To melt it, the crystal was expanded and heated in steps. The slowest element's mean square displacement in each step, as the median of the five, and then in each held liquid over its second half:
```
1200 K  0.94 Å²
1600 K  1.00 Å²
2000 K  2.62 Å²
2500 K  3.81 Å²
3200 K  10.86 Å²
in the liquids: 28.4 25.2 15.9 15.7 14.7 Å²
```

Energies in meV/atom at 0 K. Strongest Bragg peak (S1 has 0.33; above 0.5 not counted as a glass, a test that a recrystallised sample would pass here). Share of the nominal anions bonded to another one.
```
melt  quench   E - E(S1)  V/V(S1)  Bragg peak  paired anions
   1  at once     +156.7     1.10        0.18           0.83
   2  at once     +143.0     1.07        0.16           0.80  not fully relaxed
   3  at once     +101.3     1.06        0.17           0.82  not fully relaxed
   4  at once     +135.0     1.09        0.15           0.80
   5  at once     +121.8     1.00        0.17           0.77
   1  cooled       +54.4     1.17        0.14           0.80
   2  cooled       +59.6     1.16        0.16           0.77
   3  cooled       +70.6     1.10        0.19           0.80
   4  cooled       +74.9     1.11        0.17           0.80
   5  cooled       +71.5     1.14        0.21           0.77
at once: 5 glasses, lowest +101.3, mean +131.6, standard deviation 21.1
cooled: 5 glasses, lowest +54.4, mean +66.2, standard deviation 8.7
```

The samples are small and were cooled in picoseconds, so a real amorphous film would lie lower, and the limit is an upper bound. The standard deviation is between melts, and leaves out the error of the potential. Only lattices were compared, with nothing calculated of the interface or of reactions at it. Matches in large cells often arise by chance.

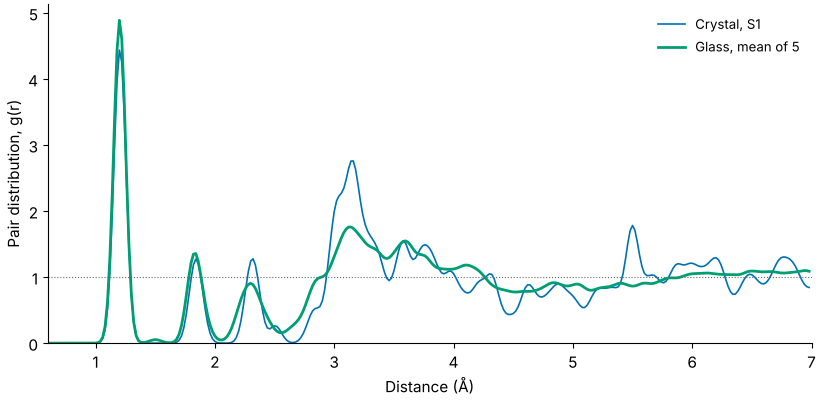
The pair distribution of all atoms in S1 and in the cooled glasses, broadened by 0.05 Å.

Each close polymorph's matches follow. Planes are indexed in the conventional cell on the first line, and a positive strain stretches the film.

```
S15: P1, a b c 8.402 11.037 14.838, angles 91.2 94.7 109.2, from DFT
substrate  face        film plane  cells, film:substrate  area (Å²)  film's strains (%)
CaF2       (0 0 1)     (0 0 1)                       1:6       87.9  +2.33 -1.92
AlN        (0 0 0 1)   (0 0 1)                      1:10       83.3  -2.27 -2.66
Si         (0 0 1)     (0 0 1)                       1:6       88.6  +2.74 -1.52
GaP        (0 0 1)     (0 0 1)                       1:6       88.8  +2.83 -1.44
ZnO        (0 0 0 1)   (0 0 1)                      1:10       90.4  +1.81 +1.40
substrates that match: 5 of 29
```

```
S36: P1, a b c 5.510 8.385 15.344, angles 80.1 89.9 71.0, from DFT
substrate  face        film plane  cells, film:substrate  area (Å²)  film's strains (%)
ZnO        (0 0 0 1)   (0 0 1)                       1:5       45.2  +1.95 +1.46
CaF2       (0 0 1)     (0 0 1)                       1:3       43.9  +2.39 -1.77
AlN        (0 0 0 1)   (0 0 1)                       1:5       41.7  -2.13 -2.60
Si         (0 0 1)     (0 0 1)                       1:3       44.3  +2.80 -1.37
GaP        (0 0 1)     (0 0 1)                       1:3       44.4  +2.88 -1.29
SrTiO3     (1 1 0)     (0 1 0)                       1:4       85.9  +1.60 +0.02
substrates that match: 11 of 29, the first 6 shown
```

```
S14: P1, a b c 8.373 11.040 15.353, angles 94.2 101.4 109.2, from DFT
substrate  face        film plane  cells, film:substrate  area (Å²)  film's strains (%)
AlN        (0 0 0 1)   (0 0 1)                      1:10       83.3  -1.92 -2.69
CaF2       (0 0 1)     (0 0 1)                       1:6       87.9  +2.70 -1.95
ZnO        (0 0 0 1)   (0 0 1)                      1:10       90.4  +2.17 +1.37
substrates that match: 3 of 29
```

```
S6: P1, a b c 5.523 8.373 14.787, angles 81.2 80.1 71.1, from DFT
substrate  face        film plane  cells, film:substrate  area (Å²)  film's strains (%)
ZnO        (0 0 0 1)   (0 0 1)                       1:5       45.2  +2.09 +1.20
CaF2       (0 0 1)     (0 0 1)                       1:3       43.9  +2.52 -2.02
AlN        (0 0 0 1)   (0 0 1)                       1:5       41.7  -2.00 -2.85
Si         (0 0 1)     (0 0 1)                       1:3       44.3  +2.93 -1.63
Pt         (1 1 1)     (0 1 0)                      1:12       80.2  +0.90 -1.21
SrTiO3     (1 1 0)     (0 0 1)                       2:4       85.9  -0.16 -1.66
substrates that match: 11 of 29, the first 6 shown
```

```
S7: P1, a b c 5.517 8.372 14.790, angles 84.5 85.6 70.9, from DFT
substrate  face        film plane  cells, film:substrate  area (Å²)  film's strains (%)
ZnO        (0 0 0 1)   (0 0 1)                       1:5       45.2  +2.11 +1.39
CaF2       (0 0 1)     (0 0 1)                       1:3       43.9  +2.61 -1.90
AlN        (0 0 0 1)   (0 0 1)                       1:5       41.7  -1.98 -2.67
SrTiO3     (1 1 0)     (0 0 1)                       2:4       85.9  -0.09 -1.52
KTaO3      (1 1 0)     (0 0 1)                       2:4       89.7  +2.08 +0.62
GaP        (1 1 0)     (0 0 1)                       2:4       83.7  -1.40 -2.81
substrates that match: 10 of 29, the first 6 shown
```

```
S4: P1, a b c 5.514 8.385 14.600, angles 87.0 86.0 71.1, from DFT
substrate  face        film plane  cells, film:substrate  area (Å²)  film's strains (%)
ZnO        (0 0 0 1)   (0 0 1)                       1:5       45.2  +1.97 +1.32
CaF2       (0 0 1)     (0 0 1)                       1:3       43.9  +2.36 -1.86
AlN        (0 0 0 1)   (0 0 1)                       1:5       41.7  -2.11 -2.73
Si         (0 0 1)     (0 0 1)                       1:3       44.3  +2.77 -1.46
GaP        (0 0 1)     (0 0 1)                       1:3       44.4  +2.86 -1.38
SrTiO3     (1 1 0)     (0 0 1)                       2:4       85.9  -0.01 -1.80
substrates that match: 11 of 29, the first 6 shown
```

```
S12: P1, a b c 8.380 11.037 15.028, angles 91.2 95.5 109.2, from DFT
substrate  face        film plane  cells, film:substrate  area (Å²)  film's strains (%)
CaF2       (0 0 1)     (0 0 1)                       1:6       87.9  +2.61 -1.92
AlN        (0 0 0 1)   (0 0 1)                      1:10       83.3  -2.01 -2.66
ZnO        (0 0 0 1)   (0 0 1)                      1:10       90.4  +2.08 +1.40
substrates that match: 3 of 29
```

```
S5: P1, a b c 5.526 8.397 14.991, angles 73.9 82.9 70.9, from DFT
substrate  face        film plane  cells, film:substrate  area (Å²)  film's strains (%)
ZnO        (0 0 0 1)   (0 0 1)                       1:5       45.2  +1.83 +1.26
CaF2       (0 0 1)     (0 0 1)                       1:3       43.9  +2.35 -2.05
Si         (0 0 1)     (0 0 1)                       1:3       44.3  +2.76 -1.65
AlN        (0 0 0 1)   (0 0 1)                       1:5       41.7  -2.25 -2.79
GaP        (0 0 1)     (0 0 1)                       1:3       44.4  +2.85 -1.57
SrTiO3     (1 1 0)     (0 0 1)                       2:4       85.9  -0.26 -1.75
substrates that match: 9 of 29, the first 6 shown
```

```
S1: P1, a b c 5.516 8.397 14.613, angles 81.9 81.2 71.0, from DFT
substrate  face        film plane  cells, film:substrate  area (Å²)  film's strains (%)
ZnO        (0 0 0 1)   (0 0 1)                       1:5       45.2  +1.81 +1.36
CaF2       (0 0 1)     (0 0 1)                       1:3       43.9  +2.25 -1.87
Si         (0 0 1)     (0 0 1)                       1:3       44.3  +2.66 -1.48
AlN        (0 0 0 1)   (0 0 1)                       1:5       41.7  -2.26 -2.70
GaP        (0 0 1)     (0 0 1)                       1:3       44.4  +2.75 -1.40
SrTiO3     (1 1 0)     (0 0 1)                       2:4       85.9  -0.06 -1.87
substrates that match: 12 of 29, the first 6 shown
```

```
S2: P1, a b c 5.524 8.399 14.578, angles 83.2 82.2 71.0, from DFT
substrate  face        film plane  cells, film:substrate  area (Å²)  film's strains (%)
ZnO        (0 0 0 1)   (0 0 1)                       1:5       45.2  +1.77 +1.27
CaF2       (0 0 1)     (0 0 1)                       1:3       43.9  +2.27 -2.01
Si         (0 0 1)     (0 0 1)                       1:3       44.3  +2.68 -1.62
GaP        (0 0 1)     (0 0 1)                       1:3       44.4  +2.76 -1.53
AlN        (0 0 0 1)   (0 0 1)                       1:5       41.7  -2.30 -2.79
SrTiO3     (1 1 0)     (0 0 1)                       2:4       85.9  -0.21 -1.84
substrates that match: 10 of 29, the first 6 shown
```

```
S3: P1, a b c 5.520 8.377 14.904, angles 81.3 80.5 70.9, from DFT
substrate  face        film plane  cells, film:substrate  area (Å²)  film's strains (%)
ZnO        (0 0 0 1)   (0 0 1)                       1:5       45.2  +2.05 +1.34
CaF2       (0 0 1)     (0 0 1)                       1:3       43.9  +2.56 -1.95
AlN        (0 0 0 1)   (0 0 1)                       1:5       41.7  -2.04 -2.71
Si         (0 0 1)     (0 0 1)                       1:3       44.3  +2.97 -1.56
SrTiO3     (1 1 0)     (0 0 1)                       2:4       85.9  -0.15 -1.57
KTaO3      (1 1 0)     (0 0 1)                       2:4       89.7  +2.03 +0.58
substrates that match: 10 of 29, the first 6 shown
```

```
S8: P1, a b c 5.506 8.392 15.199, angles 96.9 97.1 109.1, from DFT
substrate  face        film plane  cells, film:substrate  area (Å²)  film's strains (%)
ZnO        (0 0 0 1)   (0 0 1)                       1:5       45.2  +1.86 +1.63
CaF2       (0 0 1)     (0 0 1)                       1:3       43.9  +2.39 -1.69
AlN        (0 0 0 1)   (0 0 1)                       1:5       41.7  -2.22 -2.44
Si         (0 0 1)     (0 0 1)                       1:3       44.3  +2.80 -1.30
GaP        (0 0 1)     (0 0 1)                       1:3       44.4  +2.89 -1.21
SrTiO3     (1 1 0)     (0 0 1)                       2:4       85.9  +0.10 -1.71
substrates that match: 10 of 29, the first 6 shown
```

```
S69: P1, a b c 4.023 7.338 22.630, angles 81.1 87.6 89.9, from DFT
substrate  face        film plane  cells, film:substrate  area (Å²)  film's strains (%)
Al2O3      (0 0 0 1)   (0 0 1)                       2:3       58.6  +2.25 -2.92
KTaO3      (1 1 0)     (0 1 0)                       1:4       89.7  +1.44 -2.79
Ge         (1 1 0)     (0 1 0)                       1:4       90.4  +1.86 -2.40
GaAs       (1 1 0)     (0 1 0)                       1:4       90.3  +1.77 -2.48
substrates that match: 4 of 29
```

Those substrates' conventional cells, in Å, as relaxed in r²SCAN+rVV10:
```
CaF2     Fm-3m     5.413 5.413 5.413
AlN      P6_3mc    3.101 3.101 4.969
Si       Fd-3m     5.434 5.434 5.434
GaP      F-43m     5.439 5.439 5.439
ZnO      P6_3mc    3.231 3.231 5.201
SrTiO3   Pm-3m     3.897 3.897 3.897
Pt       Fm-3m     3.929 3.929 3.929
KTaO3    Pm-3m     3.982 3.982 3.982
Al2O3    R-3c      4.750 4.750 12.962
Ge       Fd-3m     5.654 5.654 5.654
GaAs     F-43m     5.649 5.649 5.649
```
